# Phonon polaritons: CsNa5O3, polymorph S18

The nominal charges in CsNa5O3 are Cs +1, Na +1 and O -2.

The modes are from r²SCAN+rVV10, and the response to a field from r²SCAN, in our DFT code. Monoclinic S18 was relaxed again for these runs and turned tetragonal (P4/nmm): in this relaxation the structure became that of polymorph S1 (no atom is over 0.02 Å from it), so these are S1's values.

Light and a polar vibration of the same frequency mix into a phonon polariton. Its wave vector is k = 2πν√ε(ν), where ε(ν) is ε∞ plus each mode's S/(ν₀² − ν²). The strengths S follow from the Born charges and the modes, and are printed in the log of the infrared spectrum.

With ε∞ of 3.216, 3.216 and 3.104 along x, y and z, and without damping, these give the following. A dash marks a negative permittivity, at which no wave travels. Only the diagonal is used, which is approximate in a crystal of this low symmetry.

| cm⁻¹ | ε xx | ε yy | ε zz | k/2π along x, y, z's fields (cm⁻¹) |
| --- | --- | --- | --- | --- |
| 5.4 | 13.49 | 13.51 | 6.68 | 20 20 14 |
| 10.4 | 13.82 | 13.83 | 6.68 | 39 39 27 |
| 15.4 | 14.44 | 14.46 | 6.70 | 59 59 40 |
| 20.4 | 15.57 | 15.59 | 6.72 | 80 81 53 |
| 25.4 | 17.79 | 17.81 | 6.74 | 107 107 66 |
| 30.4 | 23.47 | 23.51 | 6.78 | 147 147 79 |
| 35.4 | 64.55 | 64.69 | 6.92 | 284 285 93 |
| 40.4 | -15.40 | -15.46 | 6.76 | – – 105 |
| 45.4 | 0.11 | 0.10 | 6.86 | 15 14 119 |
| 50.4 | 4.23 | 4.23 | 6.93 | 104 104 133 |
| 55.4 | 6.36 | 6.36 | 7.03 | 140 140 147 |
| 60.4 | 7.92 | 7.92 | 7.16 | 170 170 162 |
| 65.4 | 9.50 | 9.50 | 7.34 | 202 202 177 |
| 70.4 | 11.75 | 11.76 | 7.66 | 241 241 195 |
| 75.4 | 16.98 | 17.00 | 8.37 | 311 311 218 |
| 80.4 | 81.43 | 81.60 | 12.01 | 726 726 279 |
| 85.4 | -7.82 | -7.84 | 2.05 | – – 122 |
| 90.4 | 0.43 | 0.41 | 5.20 | 59 58 206 |
| 95.4 | 2.99 | 2.98 | 5.90 | 165 165 232 |
| 100.4 | 4.31 | 4.31 | 6.23 | 208 208 251 |
| 105.4 | 5.17 | 5.17 | 6.45 | 240 240 268 |
| 110.4 | 5.84 | 5.83 | 6.62 | 267 267 284 |
| 115.4 | 6.43 | 6.43 | 6.76 | 293 293 300 |
| 120.4 | 7.13 | 7.13 | 6.90 | 322 322 316 |
| 125.4 | 8.62 | 8.63 | 7.04 | 368 368 333 |
| 130.4 | -1.11 | -1.13 | 7.16 | – – 349 |
| 135.4 | 5.68 | 5.67 | 7.32 | 323 323 366 |
| 140.4 | 6.55 | 6.55 | 7.49 | 359 359 384 |
| 145.4 | 7.03 | 7.03 | 7.68 | 385 385 403 |
| 150.4 | 7.40 | 7.40 | 7.91 | 409 409 423 |
| 155.4 | 7.72 | 7.72 | 8.19 | 432 432 445 |
| 160.4 | 8.04 | 8.04 | 8.55 | 455 455 469 |
| 165.4 | 8.35 | 8.35 | 9.07 | 478 478 498 |
| 170.4 | 8.68 | 8.68 | 9.89 | 502 502 536 |
| 175.4 | 9.04 | 9.03 | 11.56 | 527 527 596 |
| 180.4 | 9.44 | 9.42 | 17.63 | 554 554 758 |
| 185.4 | 9.78 | 9.85 | -16.45 | 580 582 – |
| 190.4 | 10.32 | 10.34 | 2.29 | 612 612 288 |
| 195.4 | 10.91 | 10.92 | 4.85 | 645 646 430 |
| 200.4 | 11.62 | 11.63 | 5.98 | 683 683 490 |
| 205.4 | 12.51 | 12.52 | 6.69 | 726 727 531 |
| 210.4 | 13.70 | 13.71 | 7.24 | 779 779 566 |
| 215.4 | 15.41 | 15.43 | 7.71 | 846 846 598 |
| 220.4 | 18.23 | 18.25 | 8.17 | 941 942 630 |
| 225.4 | 24.08 | 24.12 | 8.64 | 1106 1107 662 |
| 230.4 | 47.11 | 47.21 | 9.17 | 1581 1583 698 |
| 235.4 | -52.91 | -53.06 | 9.46 | – – 724 |
| 240.4 | -5.48 | -5.52 | 10.19 | – – 767 |
| 245.4 | 2.68 | 2.66 | 10.93 | 402 400 811 |
| 250.4 | 6.96 | 6.95 | 11.82 | 661 660 861 |
| 255.4 | 15.88 | 15.88 | 12.98 | 1018 1018 920 |
| 260.4 | 11.59 | 11.58 | 14.53 | 886 886 993 |
| 265.4 | 15.77 | 15.77 | 16.86 | 1054 1054 1090 |
| 270.4 | 22.26 | 22.26 | 20.87 | 1276 1276 1235 |
| 275.4 | 40.29 | 40.31 | 30.10 | 1748 1749 1511 |
| 280.4 | -193.96 | -194.65 | 83.75 | – – 2566 |
| 285.4 | -9.59 | -9.52 | -35.24 | – – – |
| 290.4 | 5.65 | 5.67 | -5.51 | 690 692 – |
| 295.4 | 17.31 | 17.35 | 2.75 | 1229 1230 490 |
| 300.4 | 41.10 | 41.18 | 7.96 | 1926 1928 848 |
| 305.4 | -2765.56 | -2772.36 | 6.15 | – – 757 |
| 310.4 | -26.73 | -26.84 | 19.91 | – – 1385 |
| 315.4 | 125.46 | 125.68 | 34.76 | 3533 3536 1860 |
| 320.4 | -31.69 | -32.02 | 100.40 | – – 3210 |
| 325.4 | -18.98 | -18.76 | -111.15 | – – – |
| 330.4 | -13.54 | -13.49 | -34.54 | – – – |
| 335.4 | -10.46 | -10.44 | -19.64 | – – – |
| 340.4 | -8.41 | -8.40 | -13.15 | – – – |
| 345.4 | -6.92 | -6.92 | -9.42 | – – – |
| 350.4 | -5.78 | -5.78 | -6.93 | – – – |
| 355.4 | -4.88 | -4.88 | -5.08 | – – – |
| 360.4 | -4.14 | -4.14 | -3.56 | – – – |
| 365.4 | -3.52 | -3.53 | -2.15 | – – – |
| 370.4 | -3.00 | -3.00 | -0.59 | – – – |
| 375.4 | -2.54 | -2.56 | 1.80 | – – 503 |
| 380.4 | -2.14 | -2.17 | 9.19 | – – 1153 |
| 385.4 | -1.89 | -1.82 | -27.62 | – – – |
| 390.4 | -1.53 | -1.52 | -7.67 | – – – |
| 395.4 | -1.26 | -1.25 | -4.70 | – – – |
| 400.4 | -1.01 | -1.00 | -3.36 | – – – |
| 405.4 | -0.79 | -0.78 | -2.53 | – – – |
| 410.4 | -0.59 | -0.58 | -1.93 | – – – |
| 415.4 | -0.40 | -0.40 | -1.45 | – – – |
| 420.4 | -0.23 | -0.23 | -1.03 | – – – |
| 425.4 | -0.08 | -0.08 | -0.56 | – – – |
| 430.4 | 0.07 | 0.06 | 2.28 | 114 109 650 |
| 435.4 | 0.19 | 0.20 | -0.97 | 191 193 – |
| 440.4 | 0.32 | 0.32 | -0.49 | 248 248 – |
| 445.4 | 0.43 | 0.43 | -0.24 | 292 293 – |
| 450.4 | 0.54 | 0.54 | -0.04 | 330 330 – |
| 455.4 | 0.64 | 0.64 | 0.13 | 363 364 163 |
| 460.4 | 0.73 | 0.73 | 0.27 | 393 393 241 |
| 465.4 | 0.82 | 0.82 | 0.41 | 421 421 296 |
| 470.4 | 0.90 | 0.90 | 0.52 | 446 446 341 |
| 475.4 | 0.98 | 0.98 | 0.63 | 470 470 378 |
| 480.4 | 1.05 | 1.05 | 0.73 | 492 492 411 |
| 485.4 | 1.12 | 1.12 | 0.82 | 513 514 441 |
| 490.4 | 1.18 | 1.19 | 0.91 | 534 534 468 |
| 495.4 | 1.25 | 1.25 | 0.99 | 553 553 493 |
| 500.4 | 1.31 | 1.31 | 1.06 | 572 572 516 |
| 505.4 | 1.36 | 1.36 | 1.13 | 590 590 538 |
| 510.4 | 1.41 | 1.42 | 1.20 | 607 607 559 |
| 515.4 | 1.47 | 1.47 | 1.26 | 624 624 579 |
| 520.4 | 1.51 | 1.51 | 1.32 | 640 640 598 |
| 525.4 | 1.56 | 1.56 | 1.38 | 656 656 616 |
| 530.4 | 1.60 | 1.60 | 1.43 | 672 672 634 |
| 535.4 | 1.65 | 1.65 | 1.48 | 687 687 651 |
| 540.4 | 1.69 | 1.69 | 1.53 | 702 702 667 |
| 545.4 | 1.73 | 1.73 | 1.57 | 717 717 683 |
| 550.4 | 1.76 | 1.76 | 1.61 | 731 731 699 |
| 555.4 | 1.80 | 1.80 | 1.65 | 745 745 714 |
| 560.4 | 1.83 | 1.83 | 1.69 | 759 759 729 |

Where some of the whole tensor's principal values are negative and others positive the crystal is hyperbolic, and guides light on cones. These are the ranges over which the number of negative values stays the same, leaving out those narrower than 3 cm⁻¹:

| From (cm⁻¹) | To (cm⁻¹) | Signs |
| --- | --- | --- |
| 37 | 45 | two negative |
| 85 | 90 | two negative |
| 184 | 188 | one principal value negative |
| 234 | 243 | two negative |
| 282 | 288 | all three negative |
| 288 | 293 | one principal value negative |
| 305 | 313 | two negative |
| 316 | 323 | two negative |
| 323 | 372 | all three negative |
| 372 | 384 | two negative |
| 384 | 428 | all three negative |
| 431 | 451 | one principal value negative |

A flat face binds a surface polariton near where ε rises through −1, and a small sphere resonates where it rises through −2. Taking each axis as if it were isotropic, and leaving out crossings that lie within 1 cm⁻¹ of a mode with strength along that axis:

| Axis | ε = −1 (cm⁻¹) | ε = −2 (cm⁻¹) |
| --- | --- | --- |
| x | 45, 89, 130, 243, 288, 313, 401 | 44, 88, 242, 287, 313, 382 |
| y | 45, 89, 130, 243, 288, 313, 400 | 44, 88, 242, 287, 313, 383 |
| z | 84, 188, 293, 369, 421, 435 | 84, 188, 292, 366, 410, 433 |

With a break of under 0.5 cm⁻¹ taken as none, the widest band in which ε is under −1 is 316.0–400.6 cm⁻¹ along x, 316.0–400.5 cm⁻¹ along y and 323.1–369.2 cm⁻¹ along z. Such a band can end within 1 cm⁻¹ of a mode, and so at a crossing that the table leaves out.

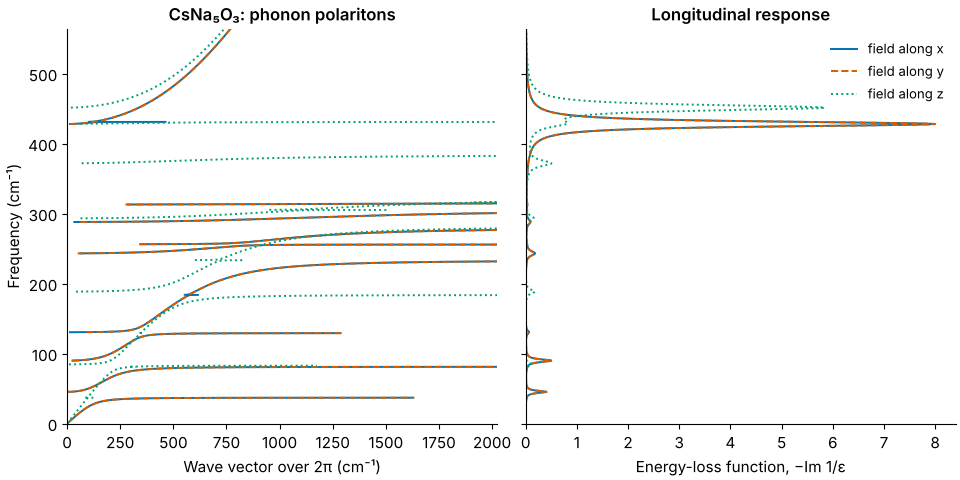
Left: the dispersion of light in polymorph S18 of CsNa5O3, without damping, for a field along each Cartesian axis. No wave travels where a curve is missing. Right: the energy-loss function with the assumed widths, which peaks at the longitudinal frequencies.

The widest ranges over which it is hyperbolic without a break, on a grid with steps of 0.09 cm⁻¹, are 431–451, 372–384 and 234–243 cm⁻¹.
